# The orderings of NaCr3Cl8O on framework F2

The nominal charges in NaCr3Cl8O are Na +1, Cr +3, Cl -1 and O -2. This lists ways in which its elements can be arranged on one framework, each relaxed, atoms and cell together. These energies come from a learned interatomic potential, not from DFT, and are for static structures at zero pressure.

Framework F2 was taken from state S18. In its cell of 52 atoms, O and Cl share sites, which gives 58905 arrangements. With the shared sites taken as alike it has space group P-1, and 4 symmetry operations map the cell on itself. 1061 distinct ones were relaxed. A lattice cluster expansion proposed most of them, by importance sampling, but every energy is the potential's own.

The mean cell, in Å and degrees: a 8.416, b 11.846, c 11.898, α 83.1, β 80.4, γ 69.2
Its other atoms, in fractional coordinates:
Na 0.259 0.084 0.329
Na 0.230 0.417 0.667
Na 0.753 0.586 0.334
Na 0.745 0.920 0.664
Cr 0.835 0.278 0.615
Cr 0.334 0.445 0.276
Cr 0.166 0.721 0.385
Cr 0.168 0.387 0.055
Cr 0.668 0.555 0.727
Cr 0.832 0.609 0.943
Cr 0.334 0.780 0.614
Cr 0.837 0.943 0.276
Cr 0.664 0.224 0.386
Cr 0.669 0.888 0.054
Cr 0.167 0.054 0.725
Cr 0.332 0.111 0.945
The shared sites:
1 0.711 0.145 0.571
2 0.292 0.855 0.427
3 0.707 0.809 0.240
4 0.292 0.188 0.761
5 0.108 0.489 0.883
6 0.714 0.481 0.903
7 0.076 0.569 0.360
8 0.890 0.842 0.452
9 0.106 0.822 0.216
10 0.426 0.598 0.304
11 0.211 0.643 0.573
12 0.790 0.359 0.427
13 0.208 0.312 0.240
14 0.285 0.525 0.094
15 0.937 0.762 0.974
16 0.886 0.507 0.120
17 0.073 0.904 0.692
18 0.110 0.160 0.548
19 0.072 0.235 0.025
20 0.797 0.689 0.758
21 0.921 0.430 0.643
22 0.893 0.177 0.787
23 0.610 0.991 0.881
24 0.213 0.974 0.906
25 0.575 0.069 0.360
26 0.392 0.343 0.450
27 0.606 0.323 0.214
28 0.931 0.098 0.306
29 0.788 0.024 0.095
30 0.433 0.263 0.976
31 0.391 0.007 0.119
32 0.567 0.402 0.698
33 0.610 0.658 0.550
34 0.573 0.737 0.022
35 0.424 0.931 0.641
36 0.391 0.680 0.790

Each line gives the elements on the shared sites in that order, the space group before relaxing if it isn't P1, the number of arrangements that symmetry makes the same as this one, the relaxed volume in Å³/atom, and the energy in meV per atom above the lowest state of NaCr3Cl8O that the search found. These are the 100 lowest of the 1061, in no order.

Cl O O Cl Cl Cl Cl Cl Cl Cl Cl Cl Cl Cl Cl Cl Cl Cl Cl Cl Cl Cl Cl Cl Cl O Cl Cl Cl Cl Cl O Cl Cl Cl Cl, ×4, 20.66, +7.9
Cl Cl Cl O Cl Cl O Cl Cl Cl Cl Cl Cl Cl Cl Cl Cl Cl Cl O Cl Cl Cl Cl O Cl Cl Cl Cl Cl Cl Cl Cl Cl Cl Cl, ×2, 20.51, +4.0
Cl O Cl Cl Cl Cl Cl Cl Cl Cl Cl Cl Cl Cl Cl Cl Cl Cl Cl O Cl Cl O Cl Cl O Cl Cl Cl Cl Cl Cl Cl Cl Cl Cl, ×4, 20.72, +9.9
Cl Cl O O Cl Cl Cl Cl Cl Cl Cl Cl O Cl Cl Cl Cl Cl Cl O Cl Cl Cl Cl Cl Cl Cl Cl Cl Cl Cl Cl Cl Cl Cl Cl, P-1, ×1, 20.68, +3.4
Cl Cl Cl Cl Cl Cl Cl Cl Cl Cl Cl Cl Cl Cl Cl Cl Cl Cl Cl O Cl Cl O Cl Cl Cl Cl O Cl Cl Cl Cl Cl Cl O Cl, ×4, 20.98, +10.5
Cl Cl Cl O Cl Cl Cl Cl Cl Cl Cl Cl Cl Cl Cl O Cl Cl Cl Cl O Cl Cl Cl Cl Cl Cl O Cl Cl Cl Cl Cl Cl Cl Cl, ×4, 20.73, +10.5
Cl Cl Cl O Cl Cl Cl Cl Cl Cl Cl Cl Cl Cl Cl Cl Cl Cl Cl O Cl Cl Cl Cl Cl Cl Cl O Cl Cl Cl Cl O Cl Cl Cl, ×4, 20.52, +8.3
Cl O Cl Cl O Cl Cl Cl Cl Cl Cl O Cl Cl Cl Cl Cl Cl Cl O Cl Cl Cl Cl Cl Cl Cl Cl Cl Cl Cl Cl Cl Cl Cl Cl, ×4, 20.68, +10.3
Cl Cl O Cl O Cl Cl Cl Cl Cl Cl Cl Cl Cl Cl Cl Cl O Cl Cl Cl Cl Cl Cl Cl Cl Cl Cl Cl Cl Cl Cl Cl Cl O Cl, ×4, 20.59, +10.4
Cl Cl Cl Cl Cl Cl O Cl Cl Cl Cl Cl Cl Cl Cl O Cl Cl Cl Cl O Cl Cl Cl Cl Cl Cl O Cl Cl Cl Cl Cl Cl Cl Cl, ×4, 20.70, +10.7
O Cl Cl Cl Cl Cl O Cl Cl Cl Cl Cl Cl Cl Cl Cl O Cl Cl Cl Cl Cl Cl Cl Cl Cl Cl Cl Cl Cl O Cl Cl Cl Cl Cl, ×4, 20.77, +10.6
Cl Cl Cl Cl O Cl Cl Cl Cl Cl Cl Cl Cl Cl Cl Cl Cl O Cl Cl Cl Cl Cl Cl O Cl Cl Cl Cl Cl Cl Cl O Cl Cl Cl, ×4, 20.59, +10.1
Cl Cl Cl O Cl Cl Cl Cl Cl Cl Cl O Cl Cl Cl Cl Cl Cl Cl O Cl Cl Cl Cl Cl Cl Cl O Cl Cl Cl Cl Cl Cl Cl Cl, ×4, 20.55, +9.3
Cl Cl Cl Cl Cl Cl O Cl Cl Cl Cl Cl Cl Cl Cl Cl Cl Cl Cl Cl Cl Cl Cl Cl Cl Cl Cl O Cl Cl Cl O Cl Cl O Cl, P-1, ×2, 20.60, +6.0
Cl Cl Cl Cl O Cl O Cl Cl Cl Cl O Cl Cl Cl Cl O Cl Cl Cl Cl Cl Cl Cl Cl Cl Cl Cl Cl Cl Cl Cl Cl Cl Cl Cl, ×4, 20.64, +10.4
Cl O Cl Cl Cl Cl Cl Cl Cl Cl O O Cl Cl Cl Cl Cl Cl Cl O Cl Cl Cl Cl Cl Cl Cl Cl Cl Cl Cl Cl Cl Cl Cl Cl, ×4, 20.71, +8.4
Cl O Cl Cl Cl Cl Cl Cl Cl Cl Cl O Cl Cl Cl Cl Cl Cl Cl Cl Cl Cl O Cl Cl O Cl Cl Cl Cl Cl Cl Cl Cl Cl Cl, ×4, 20.75, +10.6
Cl Cl Cl Cl O Cl O Cl Cl Cl Cl Cl Cl Cl Cl Cl O Cl Cl Cl Cl Cl Cl Cl O Cl Cl Cl Cl Cl Cl Cl Cl Cl Cl Cl, ×4, 20.60, +7.4
Cl Cl Cl Cl Cl Cl Cl Cl Cl Cl O Cl Cl Cl Cl Cl Cl Cl Cl O Cl Cl Cl Cl O Cl Cl Cl Cl Cl O Cl Cl Cl Cl Cl, ×4, 20.71, +10.5
Cl O Cl O Cl Cl Cl O Cl Cl Cl O Cl Cl Cl Cl Cl Cl Cl Cl Cl Cl Cl Cl Cl Cl Cl Cl Cl Cl Cl Cl Cl Cl Cl Cl, ×4, 20.68, +8.1
Cl Cl O O Cl Cl Cl Cl Cl Cl Cl Cl O Cl Cl Cl Cl Cl Cl Cl O Cl Cl Cl Cl Cl Cl Cl Cl Cl Cl Cl Cl Cl Cl Cl, ×4, 20.73, +6.7
Cl Cl Cl O Cl Cl Cl Cl Cl Cl Cl Cl O Cl Cl Cl Cl Cl Cl O Cl Cl Cl Cl Cl Cl Cl O Cl Cl Cl Cl Cl Cl Cl Cl, ×4, 20.57, +6.7
O Cl Cl Cl Cl Cl Cl Cl Cl Cl O Cl Cl Cl Cl O Cl Cl Cl Cl Cl Cl Cl Cl Cl Cl Cl Cl Cl Cl O Cl Cl Cl Cl Cl, ×2, 20.77, +10.4
Cl O Cl Cl Cl Cl Cl Cl Cl Cl Cl O Cl Cl Cl Cl Cl Cl Cl O Cl Cl Cl Cl Cl Cl Cl Cl Cl Cl O Cl Cl Cl Cl Cl, ×4, 20.66, +10.2
Cl Cl Cl Cl Cl Cl Cl Cl Cl O Cl Cl Cl Cl Cl Cl O Cl Cl Cl Cl Cl Cl Cl Cl Cl Cl O Cl Cl Cl O Cl Cl Cl Cl, P-1, ×1, 20.63, +3.5
Cl Cl Cl Cl O Cl Cl Cl Cl Cl Cl Cl Cl Cl Cl Cl O Cl Cl Cl O Cl Cl Cl Cl Cl Cl O Cl Cl Cl Cl Cl Cl Cl Cl, ×4, 20.79, +9.8
Cl Cl Cl Cl O Cl Cl Cl Cl O Cl Cl Cl Cl Cl Cl O O Cl Cl Cl Cl Cl Cl Cl Cl Cl Cl Cl Cl Cl Cl Cl Cl Cl Cl, ×4, 20.72, +10.1
Cl Cl O Cl O Cl Cl Cl Cl Cl Cl Cl Cl Cl Cl Cl O Cl Cl Cl Cl Cl Cl Cl O Cl Cl Cl Cl Cl Cl Cl Cl Cl Cl Cl, ×4, 20.61, +10.7
Cl Cl Cl Cl Cl Cl Cl Cl Cl O Cl Cl Cl Cl Cl Cl Cl O Cl O Cl Cl Cl Cl Cl Cl Cl O Cl Cl Cl Cl Cl Cl Cl Cl, ×4, 20.68, +9.6
Cl Cl Cl Cl Cl Cl Cl Cl Cl Cl Cl Cl O Cl Cl Cl Cl Cl Cl Cl O Cl O Cl O Cl Cl Cl Cl Cl Cl Cl Cl Cl Cl Cl, ×4, 20.71, +10.5
Cl Cl Cl Cl Cl Cl Cl O Cl Cl Cl Cl O Cl Cl Cl O Cl Cl Cl O Cl Cl Cl Cl Cl Cl Cl Cl Cl Cl Cl Cl Cl Cl Cl, ×4, 20.71, +9.3
Cl Cl O Cl Cl Cl Cl Cl Cl Cl Cl Cl Cl Cl Cl Cl O O Cl Cl Cl Cl Cl Cl Cl O Cl Cl Cl Cl Cl Cl Cl Cl Cl Cl, ×4, 20.59, +9.9
Cl Cl Cl Cl Cl Cl Cl Cl Cl Cl O Cl Cl Cl Cl O Cl Cl Cl Cl Cl Cl Cl Cl Cl Cl Cl O Cl Cl Cl O Cl Cl Cl Cl, ×4, 20.87, +8.9
O Cl Cl O Cl Cl Cl O Cl Cl Cl Cl Cl Cl Cl O Cl Cl Cl Cl Cl Cl Cl Cl Cl Cl Cl Cl Cl Cl Cl Cl Cl Cl Cl Cl, ×4, 20.76, +9.0
Cl Cl Cl Cl Cl Cl O Cl Cl Cl Cl Cl Cl Cl Cl O O Cl Cl Cl Cl Cl Cl Cl O Cl Cl Cl Cl Cl Cl Cl Cl Cl Cl Cl, ×4, 20.67, +10.4
Cl Cl Cl Cl Cl Cl Cl Cl Cl Cl Cl Cl Cl Cl Cl O O Cl Cl Cl O Cl Cl Cl Cl Cl Cl O Cl Cl Cl Cl Cl Cl Cl Cl, ×4, 20.58, +6.8
Cl Cl Cl Cl Cl Cl Cl Cl Cl O Cl Cl Cl Cl Cl Cl Cl Cl Cl Cl O Cl O Cl Cl Cl Cl O Cl Cl Cl Cl Cl Cl Cl Cl, ×4, 20.58, +7.5
Cl Cl O Cl Cl Cl O Cl Cl Cl Cl Cl Cl Cl Cl Cl Cl O Cl O Cl Cl Cl Cl Cl Cl Cl Cl Cl Cl Cl Cl Cl Cl Cl Cl, ×4, 20.72, +8.6
O O O O Cl Cl Cl Cl Cl Cl Cl Cl Cl Cl Cl Cl Cl Cl Cl Cl Cl Cl Cl Cl Cl Cl Cl Cl Cl Cl Cl Cl Cl Cl Cl Cl, P-1, ×2, 20.57, +3.8
Cl Cl Cl O Cl Cl Cl O Cl Cl Cl O Cl Cl Cl Cl Cl Cl Cl O Cl Cl Cl Cl Cl Cl Cl Cl Cl Cl Cl Cl Cl Cl Cl Cl, ×4, 20.55, +7.8
Cl O O O Cl Cl Cl Cl Cl Cl Cl Cl Cl Cl Cl Cl Cl Cl Cl Cl O Cl Cl Cl Cl Cl Cl Cl Cl Cl Cl Cl Cl Cl Cl Cl, ×4, 20.64, +9.2
Cl Cl Cl Cl Cl Cl O Cl Cl Cl Cl Cl Cl Cl Cl Cl O Cl Cl Cl Cl Cl Cl Cl Cl Cl Cl O Cl Cl Cl O Cl Cl Cl Cl, ×4, 20.59, +4.8
Cl Cl Cl O Cl Cl Cl Cl Cl O Cl Cl Cl Cl Cl Cl Cl Cl Cl Cl Cl Cl Cl Cl Cl Cl Cl O Cl Cl Cl O Cl Cl Cl Cl, ×4, 20.56, +7.1
Cl O Cl Cl Cl Cl Cl Cl Cl Cl Cl O Cl Cl Cl Cl Cl Cl Cl O Cl Cl O Cl Cl Cl Cl Cl Cl Cl Cl Cl Cl Cl Cl Cl, ×4, 20.80, +9.1
Cl Cl Cl Cl Cl Cl Cl Cl Cl O Cl Cl Cl Cl Cl Cl Cl Cl Cl Cl Cl Cl Cl Cl Cl O Cl Cl Cl Cl O Cl Cl Cl O Cl, ×4, 20.66, +10.0
Cl Cl Cl O Cl Cl Cl O Cl Cl Cl Cl Cl Cl Cl O Cl Cl Cl Cl O Cl Cl Cl Cl Cl Cl Cl Cl Cl Cl Cl Cl Cl Cl Cl, ×4, 20.73, +9.3
Cl Cl O Cl Cl Cl Cl Cl Cl Cl Cl Cl Cl Cl Cl O Cl Cl Cl Cl Cl Cl Cl Cl Cl O Cl Cl Cl Cl Cl Cl Cl Cl O Cl, ×4, 20.72, +9.3
Cl Cl Cl Cl O Cl Cl Cl Cl O Cl Cl Cl Cl Cl Cl O Cl Cl Cl Cl Cl Cl Cl O Cl Cl Cl Cl Cl Cl Cl Cl Cl Cl Cl, ×4, 20.69, +7.4
Cl Cl Cl Cl Cl Cl Cl Cl Cl O Cl Cl Cl Cl Cl Cl Cl Cl Cl O Cl Cl Cl Cl O Cl Cl Cl Cl Cl Cl Cl Cl Cl O Cl, ×4, 20.62, +8.5
Cl O Cl O Cl Cl Cl Cl Cl Cl Cl Cl Cl Cl Cl Cl Cl Cl Cl O Cl Cl Cl Cl Cl Cl Cl O Cl Cl Cl Cl Cl Cl Cl Cl, ×4, 20.69, +5.9
Cl Cl O Cl Cl Cl Cl O Cl Cl Cl Cl O Cl Cl Cl Cl Cl Cl Cl O Cl Cl Cl Cl Cl Cl Cl Cl Cl Cl Cl Cl Cl Cl Cl, ×4, 20.53, +8.6
Cl Cl Cl Cl Cl Cl Cl Cl Cl Cl Cl O O Cl Cl Cl Cl Cl Cl O Cl Cl Cl Cl Cl Cl Cl Cl Cl Cl O Cl Cl Cl Cl Cl, ×4, 20.78, +10.8
Cl Cl Cl O Cl Cl Cl Cl Cl Cl Cl O O Cl Cl Cl Cl Cl Cl O Cl Cl Cl Cl Cl Cl Cl Cl Cl Cl Cl Cl Cl Cl Cl Cl, ×4, 20.59, +4.9
Cl Cl Cl Cl Cl Cl Cl Cl Cl Cl Cl Cl Cl Cl Cl Cl Cl Cl Cl Cl O Cl O Cl Cl Cl Cl O Cl Cl Cl Cl O Cl Cl Cl, ×4, 20.54, +10.2
Cl Cl Cl Cl Cl Cl Cl Cl Cl O Cl Cl Cl Cl Cl Cl Cl O Cl Cl Cl Cl O Cl Cl Cl Cl Cl Cl Cl Cl Cl O Cl Cl Cl, ×4, 20.64, +10.1
Cl Cl Cl Cl Cl Cl O Cl Cl Cl Cl Cl Cl Cl Cl Cl Cl Cl Cl Cl O Cl Cl Cl Cl Cl Cl O Cl Cl Cl Cl Cl Cl O Cl, ×4, 20.51, +6.6
Cl Cl Cl O Cl Cl O Cl Cl Cl Cl Cl Cl Cl Cl Cl Cl Cl Cl O Cl Cl Cl Cl Cl Cl Cl O Cl Cl Cl Cl Cl Cl Cl Cl, ×4, 20.54, +4.0
Cl Cl Cl Cl Cl Cl O Cl Cl Cl Cl Cl Cl Cl Cl Cl Cl Cl Cl Cl Cl Cl O Cl Cl Cl Cl Cl Cl Cl Cl O Cl Cl O Cl, ×4, 20.79, +9.9
Cl Cl Cl O Cl Cl Cl Cl Cl Cl Cl Cl Cl Cl Cl O Cl Cl Cl Cl Cl Cl Cl Cl Cl Cl Cl O Cl Cl Cl O Cl Cl Cl Cl, ×4, 20.62, +10.5
Cl O Cl Cl O Cl Cl Cl Cl Cl Cl O Cl Cl Cl Cl Cl Cl Cl Cl Cl Cl Cl Cl Cl Cl Cl Cl Cl Cl Cl Cl Cl Cl O Cl, ×4, 20.67, +10.3
Cl Cl Cl O Cl Cl Cl Cl Cl Cl Cl Cl O Cl Cl Cl Cl Cl Cl Cl O Cl Cl Cl O Cl Cl Cl Cl Cl Cl Cl Cl Cl Cl Cl, P-1, ×2, 20.92, +10.6
Cl Cl O Cl Cl Cl Cl Cl Cl O Cl Cl Cl Cl Cl Cl O Cl Cl Cl O Cl Cl Cl Cl Cl Cl Cl Cl Cl Cl Cl Cl Cl Cl Cl, ×4, 20.55, +8.1
O Cl Cl O Cl Cl Cl Cl Cl Cl Cl Cl Cl Cl Cl Cl Cl Cl Cl Cl Cl Cl Cl Cl O Cl Cl Cl Cl Cl Cl Cl O Cl Cl Cl, ×4, 20.52, +8.8
Cl Cl O O Cl Cl O Cl Cl Cl Cl Cl Cl Cl Cl Cl Cl Cl Cl Cl O Cl Cl Cl Cl Cl Cl Cl Cl Cl Cl Cl Cl Cl Cl Cl, P-1, ×2, 20.76, +9.3
Cl Cl Cl Cl O Cl Cl O Cl Cl Cl O Cl Cl Cl Cl Cl Cl Cl Cl Cl Cl Cl Cl Cl Cl Cl Cl Cl Cl Cl Cl O Cl Cl Cl, ×4, 20.69, +9.4
Cl Cl Cl Cl Cl Cl Cl Cl Cl Cl Cl Cl Cl Cl Cl O Cl Cl Cl Cl Cl Cl Cl Cl Cl O Cl Cl Cl Cl O Cl Cl Cl O Cl, ×4, 20.61, +9.9
Cl Cl O O Cl Cl Cl Cl Cl Cl Cl Cl O Cl Cl Cl Cl Cl Cl Cl Cl Cl Cl Cl Cl Cl Cl Cl Cl Cl Cl Cl Cl Cl O Cl, ×4, 20.57, +10.2
Cl Cl O Cl Cl Cl Cl Cl Cl Cl Cl Cl Cl Cl Cl Cl Cl O Cl Cl Cl Cl Cl Cl Cl O Cl Cl Cl Cl Cl Cl O Cl Cl Cl, ×4, 20.51, +8.2
Cl O Cl Cl Cl Cl Cl Cl Cl Cl Cl Cl Cl Cl Cl Cl Cl O Cl O Cl Cl Cl Cl Cl Cl Cl O Cl Cl Cl Cl Cl Cl Cl Cl, ×4, 21.00, +10.0
O Cl Cl Cl Cl Cl Cl Cl Cl O Cl Cl Cl Cl Cl Cl Cl Cl Cl Cl Cl Cl Cl Cl Cl Cl Cl Cl Cl Cl O Cl O Cl Cl Cl, ×4, 20.80, +9.9
Cl Cl Cl Cl O Cl Cl Cl Cl Cl Cl Cl Cl Cl Cl Cl O Cl Cl Cl Cl Cl Cl Cl Cl Cl Cl O Cl Cl Cl O Cl Cl Cl Cl, ×4, 20.63, +9.8
Cl Cl Cl Cl Cl Cl Cl Cl Cl Cl O Cl Cl Cl Cl Cl Cl Cl Cl O Cl Cl Cl Cl Cl Cl Cl O Cl Cl O Cl Cl Cl Cl Cl, ×4, 20.58, +9.9
Cl Cl Cl Cl Cl Cl Cl Cl Cl Cl Cl Cl O Cl Cl Cl Cl Cl Cl Cl O Cl Cl Cl O Cl Cl Cl Cl Cl Cl Cl Cl Cl O Cl, ×4, 20.60, +8.5
Cl O O Cl Cl Cl Cl Cl Cl Cl Cl Cl Cl Cl Cl Cl Cl Cl Cl O Cl Cl Cl Cl Cl O Cl Cl Cl Cl Cl Cl Cl Cl Cl Cl, ×4, 20.55, +7.1
Cl Cl Cl O Cl Cl O Cl Cl Cl Cl Cl Cl Cl Cl Cl Cl Cl Cl Cl Cl Cl Cl Cl O Cl Cl Cl Cl Cl Cl O Cl Cl Cl Cl, ×4, 20.49, +8.2
Cl Cl Cl Cl Cl Cl Cl Cl Cl O Cl Cl Cl Cl Cl Cl Cl Cl Cl Cl Cl Cl Cl Cl Cl Cl Cl O Cl Cl O Cl Cl Cl O Cl, ×4, 20.59, +10.4
Cl Cl Cl Cl Cl Cl Cl Cl Cl Cl Cl Cl Cl Cl Cl Cl Cl Cl Cl Cl Cl Cl Cl Cl Cl O Cl Cl Cl Cl O Cl O Cl O Cl, ×4, 20.55, +10.2
Cl Cl Cl O Cl Cl Cl Cl Cl Cl Cl O O Cl Cl Cl Cl Cl Cl Cl Cl Cl Cl Cl Cl Cl Cl Cl Cl Cl Cl Cl O Cl Cl Cl, ×4, 20.74, +10.2
Cl Cl Cl Cl Cl Cl Cl Cl Cl Cl Cl Cl O Cl Cl Cl O Cl Cl Cl O Cl Cl Cl O Cl Cl Cl Cl Cl Cl Cl Cl Cl Cl Cl, ×4, 20.66, +8.1
Cl O Cl O Cl Cl Cl Cl Cl Cl Cl O Cl Cl Cl Cl Cl Cl Cl O Cl Cl Cl Cl Cl Cl Cl Cl Cl Cl Cl Cl Cl Cl Cl Cl, ×2, 20.61, +3.2
Cl Cl Cl Cl Cl Cl Cl Cl Cl O Cl Cl Cl Cl Cl O Cl Cl Cl Cl Cl Cl Cl Cl Cl Cl Cl O Cl Cl Cl O Cl Cl Cl Cl, ×4, 20.62, +10.2
O Cl Cl O Cl Cl Cl Cl Cl O Cl Cl Cl Cl Cl Cl Cl Cl Cl Cl Cl Cl Cl Cl Cl Cl Cl O Cl Cl Cl Cl Cl Cl Cl Cl, ×4, 20.64, +9.9
Cl Cl Cl Cl Cl Cl Cl Cl Cl Cl Cl O O Cl Cl Cl O Cl Cl O Cl Cl Cl Cl Cl Cl Cl Cl Cl Cl Cl Cl Cl Cl Cl Cl, ×4, 20.56, +8.5
Cl Cl Cl Cl Cl Cl Cl Cl Cl Cl O Cl O Cl Cl Cl Cl Cl Cl Cl Cl Cl O Cl Cl Cl Cl Cl Cl Cl Cl O Cl Cl Cl Cl, ×4, 20.78, +9.9
Cl Cl Cl Cl O Cl O Cl Cl Cl Cl Cl Cl Cl Cl Cl Cl Cl Cl Cl Cl Cl Cl Cl Cl Cl Cl O Cl Cl Cl Cl Cl Cl O Cl, ×4, 20.55, +7.8
Cl Cl Cl Cl Cl Cl O Cl Cl Cl Cl Cl Cl Cl Cl Cl Cl Cl Cl Cl O Cl Cl Cl O Cl Cl Cl Cl Cl O Cl Cl Cl Cl Cl, ×4, 20.65, +10.5
Cl Cl Cl Cl O Cl Cl Cl Cl Cl Cl Cl Cl Cl Cl Cl Cl Cl Cl Cl Cl Cl Cl Cl Cl Cl Cl O Cl Cl Cl O Cl Cl O Cl, ×4, 20.60, +10.1
O Cl Cl Cl Cl Cl Cl O Cl Cl Cl Cl O Cl Cl Cl Cl Cl Cl Cl Cl Cl Cl Cl Cl Cl Cl Cl Cl Cl Cl Cl O Cl Cl Cl, ×4, 20.70, +8.3
Cl Cl Cl Cl Cl Cl Cl Cl Cl O Cl Cl Cl Cl Cl Cl Cl Cl Cl Cl O Cl Cl Cl Cl Cl Cl O Cl Cl Cl Cl Cl Cl O Cl, ×2, 20.52, +6.0
Cl Cl Cl Cl Cl Cl O Cl Cl Cl Cl Cl Cl Cl Cl Cl O Cl Cl O Cl Cl Cl Cl Cl Cl Cl O Cl Cl Cl Cl Cl Cl Cl Cl, ×4, 20.56, +7.7
Cl Cl Cl O Cl Cl Cl Cl Cl O Cl Cl Cl Cl Cl Cl Cl Cl Cl O Cl Cl Cl Cl Cl Cl Cl O Cl Cl Cl Cl Cl Cl Cl Cl, ×2, 20.51, +3.4
Cl Cl O Cl Cl Cl Cl Cl Cl Cl Cl Cl O Cl Cl Cl Cl O Cl O Cl Cl Cl Cl Cl Cl Cl Cl Cl Cl Cl Cl Cl Cl Cl Cl, ×4, 20.58, +8.7
O O Cl O Cl Cl Cl Cl Cl Cl Cl Cl Cl Cl Cl O Cl Cl Cl Cl Cl Cl Cl Cl Cl Cl Cl Cl Cl Cl Cl Cl Cl Cl Cl Cl, ×4, 20.64, +7.4
Cl Cl Cl Cl Cl Cl O Cl Cl Cl Cl Cl Cl Cl Cl Cl O Cl Cl Cl Cl Cl O Cl Cl Cl Cl Cl Cl Cl Cl O Cl Cl Cl Cl, ×4, 20.63, +10.3
Cl Cl Cl Cl Cl Cl Cl Cl Cl Cl Cl Cl O Cl Cl Cl O Cl Cl O Cl Cl Cl Cl O Cl Cl Cl Cl Cl Cl Cl Cl Cl Cl Cl, ×4, 20.62, +9.3
Cl Cl Cl O Cl Cl Cl Cl Cl O Cl Cl Cl Cl Cl Cl Cl Cl Cl Cl O Cl Cl Cl Cl Cl Cl O Cl Cl Cl Cl Cl Cl Cl Cl, ×4, 20.65, +7.9
Cl Cl Cl Cl Cl Cl O Cl Cl Cl Cl Cl Cl Cl Cl Cl O Cl Cl Cl O Cl Cl Cl Cl Cl Cl O Cl Cl Cl Cl Cl Cl Cl Cl, P-1, ×2, 20.55, +5.5
Cl Cl Cl Cl O Cl Cl Cl Cl O Cl Cl Cl Cl Cl Cl O Cl Cl Cl Cl Cl Cl Cl Cl Cl Cl O Cl Cl Cl Cl Cl Cl Cl Cl, ×4, 20.64, +6.5
Cl Cl O Cl Cl Cl Cl Cl Cl Cl O Cl O Cl Cl Cl Cl Cl Cl Cl O Cl Cl Cl Cl Cl Cl Cl Cl Cl Cl Cl Cl Cl Cl Cl, ×4, 20.56, +7.1
Cl Cl Cl O Cl Cl Cl O Cl Cl Cl Cl O Cl Cl Cl Cl Cl Cl Cl Cl Cl Cl Cl Cl Cl Cl Cl Cl Cl Cl O Cl Cl Cl Cl, ×4, 20.57, +9.3

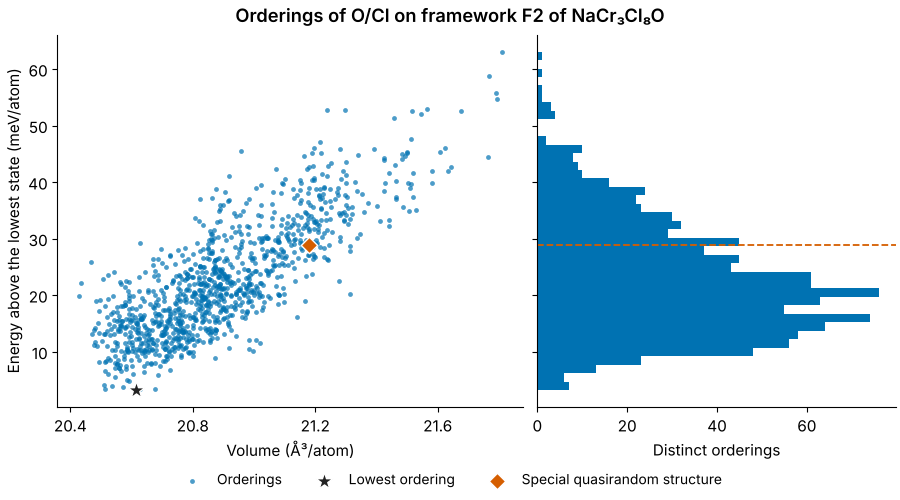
A sample of 1,061 orderings of O/Cl in the 52-atom cell of framework F2, weighted towards low energies, lies from +3.2 to +63.1 meV/atom once relaxed. The special quasirandom structure lies at +28.9.
